# Raman spectrum: ErAs3O9, polymorph S2

The nominal charges in ErAs3O9 are Er +3, As +5 and O -2.

## The Raman tensors

A vibration scatters light if it changes the polarisability. The modes are from r²SCAN+rVV10. Third-order perturbation theory in r²SCAN, in our DFT code, gives how a shift of each atom changes the cell's polarisability. It bounds its own error by the change between its k-meshes and by a sum rule.

The log of the vibrations tells of the 4f electrons.

It returned these slopes of the polarisability in Å², for a shift of each atom along each axis, and 0.143 Å² as the bound on any one's error. They were then made to sum to zero over the atoms, and averaged over the symmetry.

| Atom | Shift | xx | yy | zz | yz | xz | xy |
| --- | --- | --- | --- | --- | --- | --- | --- |
| O1 | x | 2.1342 | 1.7384 | 1.0287 | 0.4559 | -1.3378 | -0.6755 |
| O1 | y | -1.5649 | -0.6709 | -0.5939 | -0.8113 | 0.4559 | 0.1979 |
| O1 | z | -3.7248 | -3.2040 | -2.7420 | -0.6975 | 1.2082 | 0.4510 |
| O2 | x | -2.1342 | -1.7384 | -1.0287 | -0.4559 | -1.3378 | -0.6755 |
| O2 | y | -1.5649 | -0.6709 | -0.5939 | -0.8113 | -0.4559 | -0.1979 |
| O2 | z | -3.7248 | -3.2040 | -2.7420 | -0.6975 | -1.2082 | -0.4510 |
| O3 | x | 0.0000 | 0.0000 | 0.0000 | 0.0000 | -0.5481 | -0.3327 |
| O3 | y | 1.4461 | 3.0256 | 1.1878 | -1.6010 | 0.0000 | 0.0000 |
| O3 | z | -2.9436 | -3.9852 | -2.7420 | 1.3951 | 0.0000 | 0.0000 |
| O4 | x | -2.5670 | -3.0186 | -1.0711 | 0.1602 | 0.7447 | -0.2295 |
| O4 | y | 1.6437 | 1.5811 | 0.6184 | 0.9297 | 0.1602 | 0.2258 |
| O4 | z | 3.9599 | 5.5831 | 3.6304 | -0.1084 | 0.1877 | 1.4058 |
| O5 | x | 2.5670 | 3.0186 | 1.0711 | -0.1602 | 0.7447 | -0.2295 |
| O5 | y | 1.6437 | 1.5811 | 0.6184 | 0.9297 | -0.1602 | -0.2258 |
| O5 | z | 3.9599 | 5.5831 | 3.6304 | -0.1084 | -0.1877 | -1.4058 |
| O6 | x | 0.0000 | 0.0000 | 0.0000 | 0.0000 | 1.0222 | 0.1616 |
| O6 | y | -3.5847 | -2.8650 | -1.2368 | 0.6522 | 0.0000 | 0.0000 |
| O6 | z | 6.3948 | 3.1482 | 3.6304 | 0.2167 | 0.0000 | 0.0000 |
| O7 | x | -1.8968 | -1.6134 | -0.7404 | -0.3761 | 1.6042 | 0.7605 |
| O7 | y | 1.6102 | 0.4164 | 0.4275 | 1.1698 | -0.3761 | -0.1417 |
| O7 | z | 3.2547 | 3.1422 | 2.9099 | 1.0261 | -1.7772 | -0.0974 |
| O8 | x | 1.8968 | 1.6134 | 0.7404 | 0.3761 | 1.6042 | 0.7605 |
| O8 | y | 1.6102 | 0.4164 | 0.4275 | 1.1698 | 0.3761 | 0.1417 |
| O8 | z | 3.2547 | 3.1422 | 2.9099 | 1.0261 | 1.7772 | 0.0974 |
| O9 | x | 0.0000 | 0.0000 | 0.0000 | 0.0000 | 0.9527 | 0.5151 |
| O9 | y | -1.1844 | -2.8689 | -0.8550 | 1.8213 | 0.0000 | 0.0000 |
| O9 | z | 3.0860 | 3.3110 | 2.9099 | -2.0521 | 0.0000 | 0.0000 |
| O10 | x | 2.5670 | 3.0186 | 1.0711 | -0.1602 | -0.7447 | 0.2295 |
| O10 | y | -1.6437 | -1.5811 | -0.6184 | -0.9297 | -0.1602 | -0.2258 |
| O10 | z | -3.9599 | -5.5831 | -3.6304 | 0.1084 | -0.1877 | -1.4058 |
| O11 | x | -2.5670 | -3.0186 | -1.0711 | 0.1602 | -0.7447 | 0.2295 |
| O11 | y | -1.6437 | -1.5811 | -0.6184 | -0.9297 | 0.1602 | 0.2258 |
| O11 | z | -3.9599 | -5.5831 | -3.6304 | 0.1084 | 0.1877 | 1.4058 |
| O12 | x | 0.0000 | 0.0000 | 0.0000 | 0.0000 | -1.0222 | -0.1616 |
| O12 | y | 3.5847 | 2.8650 | 1.2368 | -0.6522 | 0.0000 | 0.0000 |
| O12 | z | -6.3948 | -3.1482 | -3.6304 | -0.2167 | 0.0000 | 0.0000 |
| O13 | x | -1.8968 | -1.6134 | -0.7404 | -0.3761 | -1.6042 | -0.7605 |
| O13 | y | -1.6102 | -0.4164 | -0.4275 | -1.1698 | -0.3761 | -0.1417 |
| O13 | z | -3.2547 | -3.1422 | -2.9099 | -1.0261 | -1.7772 | -0.0974 |
| O14 | x | 0.0000 | 0.0000 | 0.0000 | 0.0000 | -0.9527 | -0.5151 |
| O14 | y | 1.1844 | 2.8689 | 0.8550 | -1.8213 | 0.0000 | 0.0000 |
| O14 | z | -3.0860 | -3.3110 | -2.9099 | 2.0521 | 0.0000 | 0.0000 |
| O15 | x | 1.8968 | 1.6134 | 0.7404 | 0.3761 | -1.6042 | -0.7605 |
| O15 | y | -1.6102 | -0.4164 | -0.4275 | -1.1698 | 0.3761 | 0.1417 |
| O15 | z | -3.2547 | -3.1422 | -2.9099 | -1.0261 | 1.7772 | 0.0974 |
| O16 | x | -2.1342 | -1.7384 | -1.0287 | -0.4559 | 1.3378 | 0.6755 |
| O16 | y | 1.5649 | 0.6709 | 0.5939 | 0.8113 | -0.4559 | -0.1979 |
| O16 | z | 3.7248 | 3.2040 | 2.7420 | 0.6975 | -1.2082 | -0.4510 |
| O17 | x | 2.1342 | 1.7384 | 1.0287 | 0.4559 | 1.3378 | 0.6755 |
| O17 | y | 1.5649 | 0.6709 | 0.5939 | 0.8113 | 0.4559 | 0.1979 |
| O17 | z | 3.7248 | 3.2040 | 2.7420 | 0.6975 | 1.2082 | 0.4510 |
| O18 | x | 0.0000 | 0.0000 | 0.0000 | 0.0000 | 0.5481 | 0.3327 |
| O18 | y | -1.4461 | -3.0256 | -1.1878 | 1.6010 | 0.0000 | 0.0000 |
| O18 | z | 2.9436 | 3.9852 | 2.7420 | -1.3951 | 0.0000 | 0.0000 |
| As1 | x | -1.8292 | 1.2092 | 0.0873 | 2.6908 | 0.1066 | -0.5211 |
| As1 | y | -0.0159 | -1.0580 | 0.1513 | -0.1066 | -2.5677 | 0.9175 |
| As1 | z | 1.0697 | -1.0697 | 0.0000 | 0.9207 | 0.5315 | 0.6176 |
| As2 | x | -1.8292 | 1.2092 | 0.0873 | 2.6908 | -0.1066 | 0.5211 |
| As2 | y | 0.0159 | 1.0580 | -0.1513 | 0.1066 | -2.5677 | 0.9175 |
| As2 | z | -1.0697 | 1.0697 | 0.0000 | -0.9207 | 0.5315 | 0.6176 |
| As3 | x | 0.0034 | 1.2367 | -0.1746 | 2.5062 | 0.0000 | 0.0000 |
| As3 | y | 0.0000 | 0.0000 | 0.0000 | 0.0000 | -2.7523 | 1.8200 |
| As3 | z | 0.0000 | 0.0000 | 0.0000 | 0.0000 | -1.0631 | -1.2352 |
| As4 | x | -0.0034 | -1.2367 | 0.1746 | -2.5062 | 0.0000 | 0.0000 |
| As4 | y | 0.0000 | 0.0000 | 0.0000 | 0.0000 | 2.7523 | -1.8200 |
| As4 | z | 0.0000 | 0.0000 | 0.0000 | 0.0000 | 1.0631 | 1.2352 |
| As5 | x | 1.8292 | -1.2092 | -0.0873 | -2.6908 | -0.1066 | 0.5211 |
| As5 | y | 0.0159 | 1.0580 | -0.1513 | 0.1066 | 2.5677 | -0.9175 |
| As5 | z | -1.0697 | 1.0697 | 0.0000 | -0.9207 | -0.5315 | -0.6176 |
| As6 | x | 1.8292 | -1.2092 | -0.0873 | -2.6908 | 0.1066 | -0.5211 |
| As6 | y | -0.0159 | -1.0580 | 0.1513 | -0.1066 | 2.5677 | -0.9175 |
| As6 | z | 1.0697 | -1.0697 | 0.0000 | 0.9207 | -0.5315 | -0.6176 |
| Er1 | x | 0.0000 | 0.0000 | 0.0000 | 0.0000 | -0.0463 | -0.5264 |
| Er1 | y | -0.5264 | 0.5264 | 0.0000 | -0.0463 | 0.0000 | 0.0000 |
| Er1 | z | 0.3521 | 0.3521 | 0.1112 | 0.0000 | 0.0000 | 0.0000 |
| Er2 | x | 0.0000 | 0.0000 | 0.0000 | 0.0000 | 0.0463 | 0.5264 |
| Er2 | y | 0.5264 | -0.5264 | 0.0000 | 0.0463 | 0.0000 | 0.0000 |
| Er2 | z | -0.3521 | -0.3521 | -0.1112 | 0.0000 | 0.0000 | 0.0000 |

Summing over the atoms with a mode's eigenvector, over the roots of the masses, gives its Raman tensor, in Å²/√amu. A degenerate mode has one for each partner.

| cm⁻¹ | Symmetry | xx | yy | zz | yz | xz | xy |
| --- | --- | --- | --- | --- | --- | --- | --- |
| 79.9 | Eg | -0.004 | 0.004 | 0.000 | -0.032 | 0.073 | 0.010 |
| 79.9 | Eg | -0.010 | 0.010 | 0.000 | -0.073 | -0.032 | -0.004 |
| 137.7 | A1g | -0.056 | -0.056 | -0.023 | 0.000 | 0.000 | 0.000 |
| 151.8 | Eg | 0.001 | -0.001 | 0.000 | 0.039 | -0.013 | 0.000 |
| 151.8 | Eg | 0.000 | 0.000 | 0.000 | -0.013 | -0.039 | -0.001 |
| 241.0 | Eg | -0.069 | 0.069 | 0.000 | -0.086 | 0.085 | 0.068 |
| 241.0 | Eg | 0.068 | -0.068 | 0.000 | 0.085 | 0.086 | 0.069 |
| 282.7 | A1g | 0.031 | 0.031 | 0.203 | 0.000 | 0.000 | 0.000 |
| 292.6 | Eg | -0.294 | 0.294 | 0.000 | -0.427 | -0.399 | -0.275 |
| 292.6 | Eg | -0.275 | 0.275 | 0.000 | -0.399 | 0.427 | 0.294 |
| 325.9 | Eg | -0.058 | 0.058 | 0.000 | -0.058 | -0.068 | -0.068 |
| 325.9 | Eg | -0.068 | 0.068 | 0.000 | -0.068 | 0.058 | 0.058 |
| 342.0 | A1g | 0.785 | 0.785 | 0.184 | 0.000 | 0.000 | 0.000 |
| 374.5 | Eg | -0.012 | 0.012 | 0.000 | -0.019 | -0.076 | -0.047 |
| 374.5 | Eg | 0.047 | -0.047 | 0.000 | 0.076 | -0.019 | -0.012 |
| 407.1 | A1g | 0.196 | 0.196 | -0.629 | 0.000 | 0.000 | 0.000 |
| 413.1 | Eg | 0.330 | -0.330 | 0.000 | -0.435 | -0.122 | 0.092 |
| 413.1 | Eg | -0.092 | 0.092 | 0.000 | 0.122 | -0.435 | 0.330 |
| 453.2 | A1g | 0.168 | 0.168 | 0.220 | 0.000 | 0.000 | 0.000 |
| 514.0 | Eg | -0.256 | 0.256 | 0.000 | -0.948 | -0.091 | -0.025 |
| 514.0 | Eg | 0.025 | -0.025 | 0.000 | 0.091 | -0.948 | -0.256 |
| 584.7 | Eg | -0.194 | 0.194 | 0.000 | -0.135 | 0.139 | 0.199 |
| 584.7 | Eg | -0.199 | 0.199 | 0.000 | -0.139 | -0.135 | -0.194 |
| 624.1 | Eg | 0.492 | -0.492 | 0.000 | 0.627 | -0.179 | -0.140 |
| 624.1 | Eg | 0.140 | -0.140 | 0.000 | 0.179 | 0.627 | 0.492 |
| 687.6 | A1g | 2.016 | 2.016 | 1.206 | 0.000 | 0.000 | 0.000 |
| 725.6 | Eg | 0.214 | -0.214 | 0.000 | 0.001 | 0.002 | 0.481 |
| 725.6 | Eg | -0.481 | 0.481 | 0.000 | -0.002 | 0.001 | 0.214 |
| 736.3 | A1g | 2.162 | 2.162 | 1.492 | 0.000 | 0.000 | 0.000 |
| 751.6 | Eg | 0.180 | -0.180 | 0.000 | 0.535 | -0.495 | -0.166 |
| 751.6 | Eg | -0.166 | 0.166 | 0.000 | -0.495 | -0.535 | -0.180 |
| 759.1 | Eg | 0.143 | -0.143 | 0.000 | -0.518 | 0.785 | -0.217 |
| 759.1 | Eg | -0.217 | 0.217 | 0.000 | 0.785 | 0.518 | -0.143 |
| 760.5 | A1g | -3.847 | -3.847 | -2.849 | 0.000 | 0.000 | 0.000 |

## The lines of a powder

A powder sees only a tensor's mean a and its anisotropy γ, summed in squares over any partners. The activity, here for each primitive cell, is 45a² + 7γ², and the depolarisation ratio is 3γ²/(45a² + 4γ²), which is 0.75 unless the mode keeps the whole symmetry. For the strongest line, at 761 cm⁻¹ (A1g), a² = 12.3504 and γ² = 0.9962 Å⁴/amu, so 45a² + 7γ² = 562.74. A line's area is the activity times (ν₀ − ν)⁴ (n + 1)/ν, where ν₀ is the laser's 18,797 cm⁻¹ and n is the mode's occupation, here 0.027 at 300 K. As the share of the light that is sent straight back, this line's is 160 × 10⁻⁹ per cm and steradian.

| cm⁻¹ | Symmetry | a² | γ² | Activity (Å⁴/amu) | Depolarisation | Area (strongest = 100) | Kinetic energy and motion |
| --- | --- | --- | --- | --- | --- | --- | --- |
| 79.9 | Eg | 0 | 0.0386 | 0.270 | 0.75 | 1.6 | Er 76% |
| 137.7 | A1g | 0.0020 | 0.0011 | 0.100 | 0.03 | 0.2 | Er 99% |
| 151.8 | Eg | 0 | 0.0100 | 0.0703 | 0.75 | 0.1 | As 53%, O 32%, Er 15% |
| 241.0 | Eg | 0 | 0.144 | 1.01 | 0.75 | 0.9 | O 69%, As 30% |
| 282.7 | A1g | 0.0079 | 0.0294 | 0.559 | 0.19 | 0.4 | O 94% |
| 292.6 | Eg | 0 | 3.02 | 21.2 | 0.75 | 14.0 | O 81%, As 17% |
| 325.9 | Eg | 0 | 0.0957 | 0.670 | 0.75 | 0.4 | O 67%, As 28% |
| 342.0 | A1g | 0.342 | 0.361 | 17.9 | 0.06 | 9.4 | O 52%, As 48% |
| 374.5 | Eg | 0 | 0.0513 | 0.359 | 0.75 | 0.2 | O 74%, As 26% |
| 407.1 | A1g | 0.0063 | 0.681 | 5.05 | 0.68 | 2.1 | O 92% |
| 413.1 | Eg | 0 | 1.93 | 13.5 | 0.75 | 5.4 | As 89% |
| 453.2 | A1g | 0.0343 | 0.0027 | 1.56 | 0.01 | 0.5 | O 90% |
| 514.0 | Eg | 0 | 5.84 | 40.9 | 0.75 | 12.1 | O 97%; stretches As–O |
| 584.7 | Eg | 0 | 0.691 | 4.83 | 0.75 | 1.2 | O 86%; stretches As–O |
| 624.1 | Eg | 0 | 4.12 | 28.9 | 0.75 | 6.6 | O 90%; stretches As–O |
| 687.6 | A1g | 3.05 | 0.656 | 142 | 0.01 | 28.6 | O 74%, As 25%; stretches As–O |
| 725.6 | Eg | 0 | 1.66 | 11.6 | 0.75 | 2.2 | O 91%; stretches As–O |
| 736.3 | A1g | 3.76 | 0.448 | 172 | 0.01 | 31.9 | O 99%; stretches As–O |
| 751.6 | Eg | 0 | 3.55 | 24.8 | 0.75 | 4.5 | O 95%; stretches As–O |
| 759.1 | Eg | 0 | 5.71 | 40.0 | 0.75 | 7.1 | O 97%; stretches As–O |
| 760.5 | A1g | 12.4 | 0.996 | 563 | 0.01 | 100.0 | O 98%; stretches As–O |

The Raman tensors are static ones, which hold for a laser well below the crystal's electronic transitions. The laser's 2.33 eV is 1.82 eV below the smallest calculated gap. The 4f levels of Er are in the core, so the gaps and the tensors leave out their transitions. Any that lie near or below the laser's energy could add resonance, luminescence or electronic Raman lines to a measured spectrum.

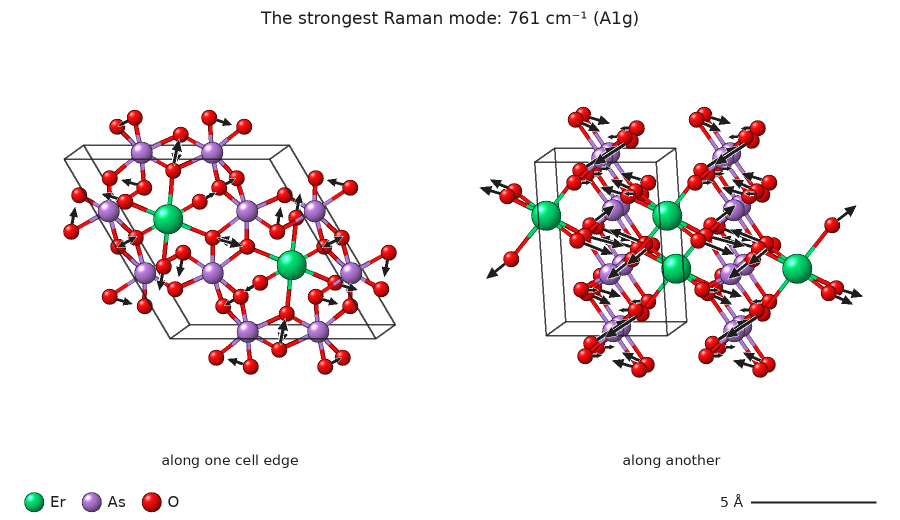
The strongest Raman mode of polymorph S2 of ErAs3O9, at 761 cm⁻¹ (A1g). Its kinetic energy and motion: O 98%; stretches As–O. The arrows give the atoms' displacements, much enlarged and seen along two edges of the cell. Those under 15% of the largest are left out.

With each line a Lorentzian of 6 cm⁻¹, an assumed width, the spectrum's peaks are as follows, in % of the tallest.

| cm⁻¹ | Height |
| --- | --- |
| 80 | 1.5 |
| 138 | 0.2 |
| 152 | 0.2 |
| 241 | 0.9 |
| 292 | 13.1 |
| 326 | 0.8 |
| 342 | 8.9 |
| 374 | 0.3 |
| 413 | 5.5 |
| 453 | 0.6 |
| 514 | 11.3 |
| 585 | 1.3 |
| 624 | 6.3 |
| 688 | 27.1 |
| 736 | 31.7 |
| 760 | 100.0 |

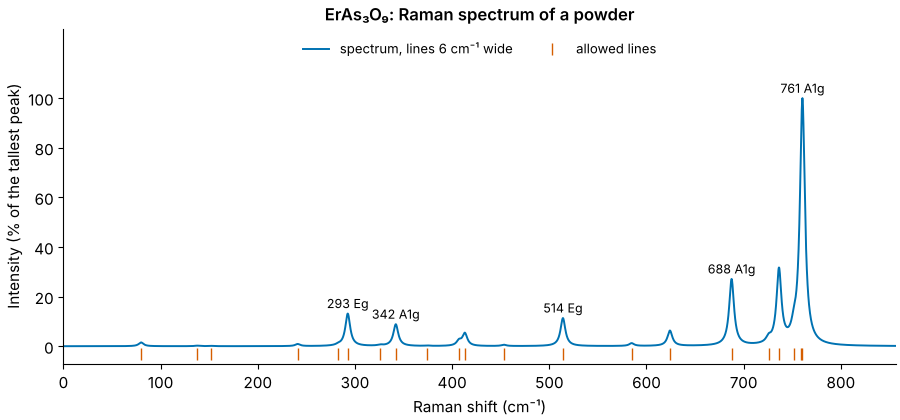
The Stokes Raman spectrum of a powder of polymorph S2 of ErAs3O9, for a laser at 532 nm and 300 K, with resonance left out, with an assumed width of 6 cm⁻¹. The ticks mark every real line that symmetry allows.

## Error bars

The program's bound of 0.143 Å² is 2% of the largest slope, 6.39 Å². An area goes as a slope's square, so the strongest lines' areas are within about 5%, and weak lines' less well.

The error bars are numerical, and rounded up. They leave out the functional's own error, which is usually the larger, and all effects of temperature.

```
Our DFT code, r²SCAN, the Raman tensors by third-order perturbation theory: 26 atoms (P-3m1 at rest), 3×2×2 k-points, 500 eV, 3.2 min on one NVIDIA H100 GPU
```

## Limits

The polarisability is the static one. Widths are assumed, and overtones and longitudinal lines are left out.
